# The search for the structures of Ca2Hf3Se8S24

The nominal charges in Ca2Hf3Se8S24 are Ca +2, Hf +4, Se +4 and S -2. A search relaxed 38379 starts, in cells of up to 37 atoms, and found 4418 distinct states, numbered from the lowest. These energies come from a learned interatomic potential, not from DFT, and are for static structures at zero pressure. They are in meV per atom above the lowest state. A structure is given by its space group, its conventional cell in Å and degrees, and one atom of each site, with its Wyckoff position and fractional coordinates. Wave vectors and meshes refer to the primitive cell that was calculated, which isn't always the one printed. An atom's neighbours are those within 1.2 times the distance of its nearest, with each distance scaled by the two atoms' covalent radii, and any within the sum of those radii.

## The course of the search

Of the states, 13 lie within 5 meV/atom of the lowest, 66 within 10, 517 within 25, 2261 within 50 and 3631 within 100. After the first search, 3 more lineages each began from starts of their own, and then all were merged. Before the merger the first search ended at +18.4 meV/atom, and the others at +17.4, +28.6 and +17.7. No start reached the lowest state directly: it came from changing or reordering another, so a lower state may well exist. Within 50 meV/atom of it, starts reached 2262 states, 1712 of them only once and 126 twice. By the Chao1 estimate about 11532 more in that range were missed.

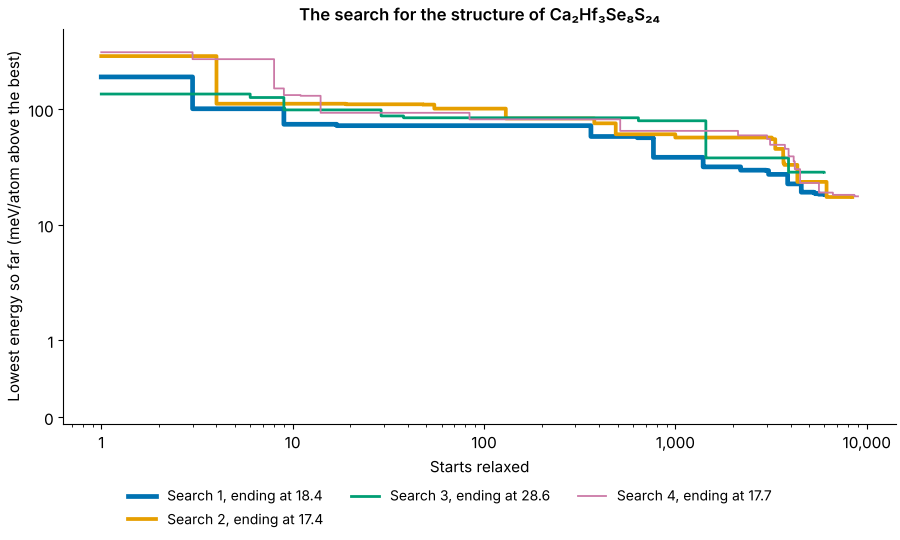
The lowest energy against the number of starts in 4 independent searches, which ended at 18.4, 17.4, 28.6 and 17.7 meV/atom above the lowest state. They were then merged, and 8,910 more starts, not shown, lowered it by 17.4 meV/atom. The energy axis is linear up to 1 meV/atom and logarithmic above.

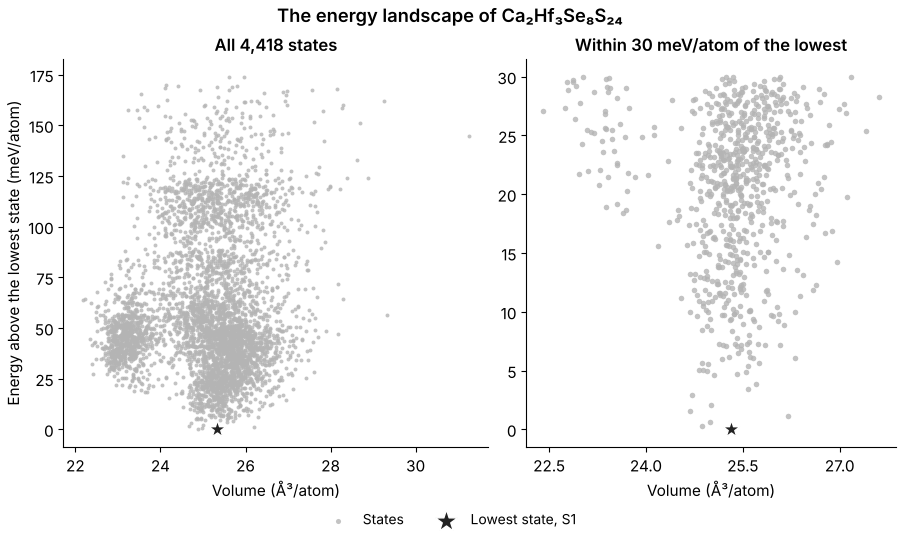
The energy and volume of the 4,418 states that the search relaxed fully, of which 729 lie within 30 meV/atom of the lowest. The lowest, S1, has space group P1 and 25.32 Å³/atom. Only the lower starts were followed to the end, so high states are under-counted.

## The low-lying structures

S1, with 37 atoms in the cell that was calculated:
P1; a 8.353, b 8.826, c 14.005, α 73.4, β 87.3, γ 71.5
Ca 0.229 0.765 0.465
Ca 0.834 0.294 0.484
Hf 0.816 0.055 0.298
Hf 0.589 0.477 0.702
Hf 0.753 0.745 0.503
Se 0.025 0.698 0.024
Se 0.513 0.666 0.054
Se 0.249 0.722 0.254
Se 0.194 0.420 0.061
Se 0.140 0.807 0.876
Se 0.357 0.894 0.923
Se 0.488 0.289 0.878
Se 0.030 0.117 0.029
S 0.680 0.036 0.146
S 0.616 0.468 0.878
S 0.264 0.600 0.675
S 0.651 0.342 0.306
S 0.013 0.557 0.452
S 0.854 0.725 0.328
S 0.526 0.987 0.378
S 0.618 0.771 0.672
S 0.908 0.314 0.290
S 0.691 0.039 0.902
S 0.135 0.976 0.275
S 0.720 0.027 0.758
S 0.351 0.391 0.624
S 0.193 0.256 0.706
S 0.572 0.564 0.505
S 0.892 0.959 0.493
S 0.060 0.353 0.951
S 0.290 0.041 0.667
S 0.217 0.097 0.517
S 0.850 0.583 0.684
S 0.477 0.772 0.180
S 0.789 0.220 0.105
S 0.830 0.213 0.700
S 0.402 0.182 0.438
Ca has 7 S at 2.72–3.28 Å; Hf has 7 or 8 S at 2.47–2.79 Å; Se has 0 to 2 S at 2.15–2.28 Å; S–S contacts of 2.04–2.13 Å; Se–Se contacts of 2.32–2.37 Å.
Volume 25.32 Å³/atom. Energy 0.0 meV/atom.
By those neighbours, the Ca polyhedra share corners and edges with one another and form sheets; the Hf polyhedra share faces with one another and form isolated groups; the Se polyhedra share corners with one another and form isolated groups. All the bonds between cations and anions together form isolated groups and sheets.

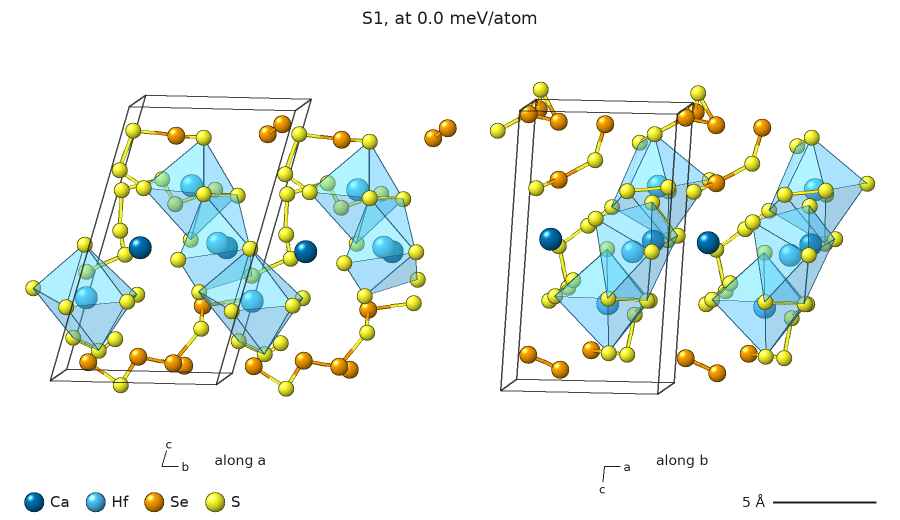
S1, at 0.0 meV/atom, seen along a (left) and along b (right), with its conventional cell outlined. Polyhedra are drawn round Hf, and the bonds of Ca are left out.

S2, with 37 atoms in the cell that was calculated:
P1; a 8.098, b 8.628, c 14.012, α 77.6, β 89.5, γ 74.5
Ca 0.252 0.801 0.466
Ca 0.853 0.322 0.475
Hf 0.828 0.049 0.296
Hf 0.594 0.522 0.702
Hf 0.763 0.769 0.507
Se 0.036 0.535 0.080
Se 0.498 0.623 0.053
Se 0.260 0.693 0.265
Se 0.257 0.284 0.105
Se 0.090 0.640 0.920
Se 0.294 0.792 0.930
Se 0.507 0.339 0.874
Se 0.027 0.011 0.039
S 0.668 0.017 0.151
S 0.713 0.455 0.873
S 0.274 0.674 0.684
S 0.677 0.343 0.298
S 0.021 0.585 0.449
S 0.843 0.725 0.333
S 0.525 0.997 0.391
S 0.644 0.815 0.676
S 0.943 0.306 0.287
S 0.647 0.067 0.870
S 0.150 0.955 0.276
S 0.855 0.096 0.797
S 0.312 0.460 0.634
S 0.178 0.304 0.723
S 0.578 0.575 0.511
S 0.912 0.987 0.485
S 0.173 0.191 0.984
S 0.311 0.095 0.682
S 0.236 0.128 0.535
S 0.870 0.626 0.681
S 0.464 0.757 0.170
S 0.808 0.180 0.102
S 0.743 0.241 0.664
S 0.425 0.202 0.451
Ca has 7 or 8 S at 2.74–3.27 Å; Hf has 7 or 8 S at 2.46–2.87 Å; Se has 0 to 2 S at 2.16–2.32 Å; S–S contacts of 2.02–2.14 Å; Se–Se contacts of 2.31–2.39 Å.
Volume 24.87 Å³/atom. Energy +0.2 meV/atom.
By those neighbours, the Ca polyhedra share corners and edges with one another and form sheets; the Hf polyhedra share faces with one another and form isolated groups; the Se polyhedra share corners with one another and form isolated groups. All the bonds between cations and anions together form isolated groups and sheets.

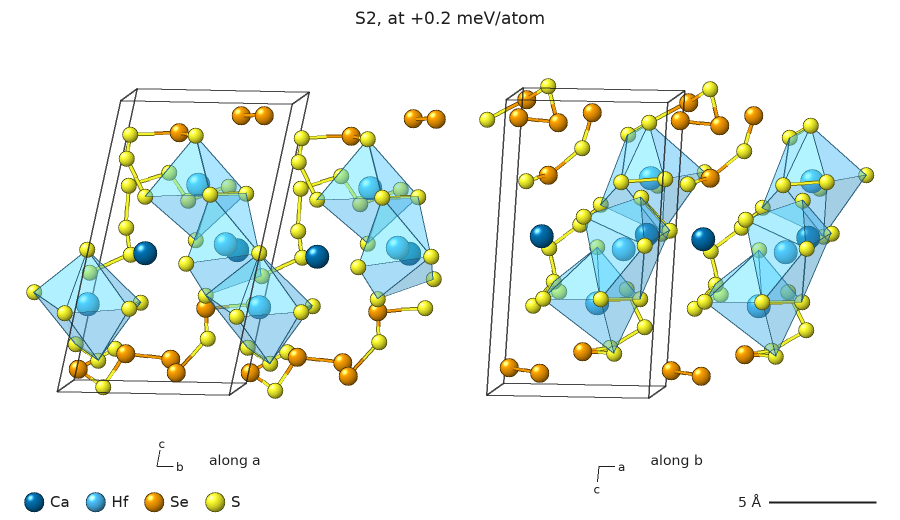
S2, at +0.2 meV/atom, seen along a (left) and along b (right), with its conventional cell outlined. Polyhedra are drawn round Hf, and the bonds of Ca are left out.

S3, with 37 atoms in the cell that was calculated:
P1; a 8.148, b 8.637, c 13.948, α 78.0, β 89.9, γ 74.7
Ca 0.261 0.799 0.457
Ca 0.864 0.324 0.468
Hf 0.838 0.052 0.288
Hf 0.605 0.526 0.693
Hf 0.773 0.772 0.498
Se 0.051 0.536 0.074
Se 0.500 0.618 0.048
Se 0.472 0.767 0.169
Se 0.269 0.286 0.095
Se 0.094 0.643 0.914
Se 0.304 0.790 0.922
Se 0.518 0.345 0.865
Se 0.040 0.012 0.030
S 0.681 0.020 0.141
S 0.724 0.460 0.865
S 0.286 0.676 0.675
S 0.690 0.345 0.289
S 0.030 0.588 0.442
S 0.856 0.728 0.324
S 0.538 0.997 0.380
S 0.655 0.818 0.668
S 0.953 0.307 0.281
S 0.656 0.073 0.862
S 0.157 0.963 0.268
S 0.863 0.102 0.790
S 0.325 0.462 0.624
S 0.191 0.308 0.711
S 0.589 0.578 0.501
S 0.922 0.989 0.478
S 0.181 0.195 0.975
S 0.322 0.098 0.671
S 0.247 0.129 0.523
S 0.879 0.630 0.673
S 0.259 0.716 0.261
S 0.823 0.182 0.093
S 0.752 0.245 0.656
S 0.435 0.203 0.440
Ca has 7 or 9 S at 2.73–3.25 Å; Hf has 7 or 8 S at 2.46–2.86 Å; Se has 0 to 2 S at 2.16–2.33 Å; S–S contacts of 2.01–2.14 Å; Se–Se contacts of 2.30–2.39 Å.
Volume 24.98 Å³/atom. Energy +0.6 meV/atom.
By those neighbours, the Ca polyhedra share corners and edges with one another and form sheets; the Hf polyhedra share faces with one another and form isolated groups; the Se polyhedra share corners with one another and form isolated groups. All the bonds between cations and anions together form isolated groups and sheets.

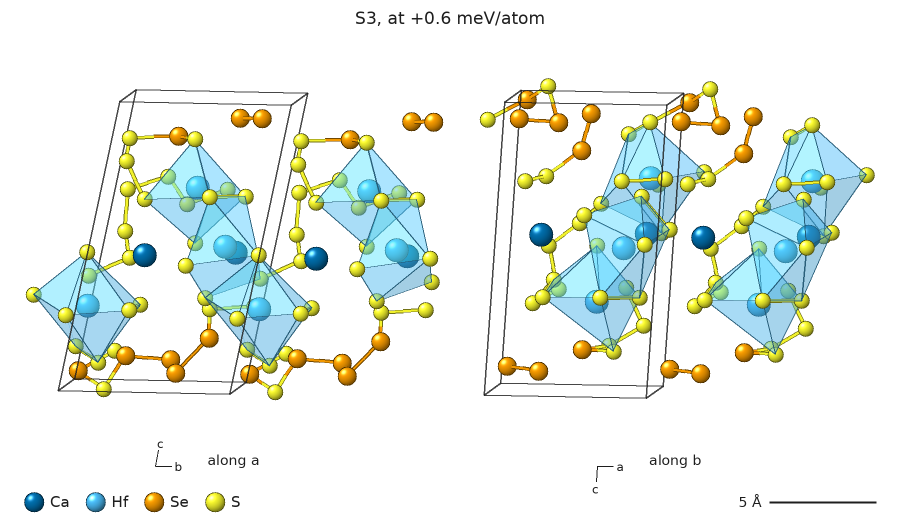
S3, at +0.6 meV/atom, seen along a (left) and along b (right), with its conventional cell outlined. Polyhedra are drawn round Hf, and the bonds of Ca are left out.

S4, with 37 atoms in the cell that was calculated:
P1; a 8.166, b 8.671, c 14.824, α 73.8, β 83.2, γ 74.3
Ca 0.747 0.744 0.459
Ca 0.137 0.207 0.478
Hf 0.169 0.620 0.309
Hf 0.412 0.826 0.694
Hf 0.235 0.734 0.510
Se 0.919 0.352 0.086
Se 0.562 0.035 0.052
Se 0.767 0.008 0.254
Se 0.761 0.625 0.059
Se 0.866 0.292 0.948
Se 0.577 0.300 0.964
Se 0.492 0.884 0.858
Se 0.050 0.866 0.044
S 0.363 0.748 0.183
S 0.343 0.710 0.864
S 0.729 0.695 0.672
S 0.317 0.325 0.316
S 0.977 0.963 0.453
S 0.151 0.915 0.341
S 0.474 0.594 0.404
S 0.356 0.554 0.671
S 0.056 0.374 0.297
S 0.305 0.133 0.865
S 0.853 0.733 0.275
S 0.120 0.145 0.782
S 0.684 0.949 0.628
S 0.818 0.022 0.718
S 0.420 0.925 0.508
S 0.081 0.537 0.488
S 0.937 0.755 0.960
S 0.691 0.266 0.684
S 0.762 0.353 0.542
S 0.135 0.742 0.678
S 0.517 0.056 0.197
S 0.232 0.634 0.123
S 0.258 0.134 0.657
S 0.572 0.343 0.464
Ca has 7 S at 2.75–3.24 Å; Hf has 7 or 8 S at 2.49–2.93 Å; Se has 0 to 2 S at 2.16–2.30 Å; S–S contacts of 2.02–2.13 Å; Se–Se contacts of 2.32–2.36 Å.
Volume 26.20 Å³/atom. Energy +1.1 meV/atom.
By those neighbours, the Ca polyhedra share corners and edges with one another and form sheets; the Hf polyhedra share faces with one another and form isolated groups; the Se polyhedra share corners with one another and form isolated groups. All the bonds between cations and anions together form isolated groups and sheets.

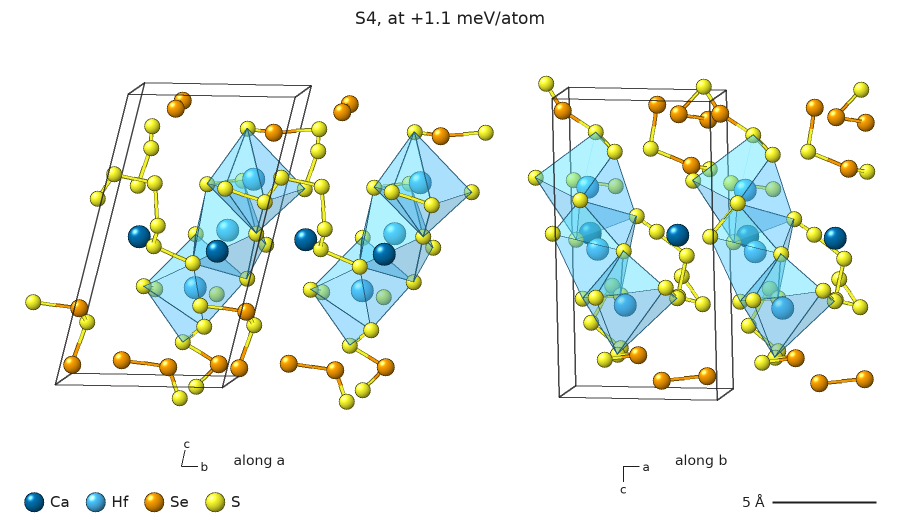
S4, at +1.1 meV/atom, seen along a (left) and along b (right), with its conventional cell outlined. Polyhedra are drawn round Hf, and the bonds of Ca are left out.

S5, with 37 atoms in the cell that was calculated:
P1; a 8.041, b 8.544, c 14.142, α 77.5, β 89.3, γ 74.6
Ca 0.242 0.814 0.471
Ca 0.863 0.326 0.472
Hf 0.819 0.071 0.300
Hf 0.592 0.524 0.696
Hf 0.758 0.771 0.500
Se 0.034 0.526 0.084
Se 0.499 0.649 0.026
Se 0.392 0.497 0.266
Se 0.264 0.281 0.096
Se 0.064 0.636 0.921
Se 0.258 0.802 0.923
Se 0.509 0.340 0.869
Se 0.013 0.014 0.043
S 0.651 0.042 0.159
S 0.718 0.456 0.865
S 0.271 0.677 0.684
S 0.676 0.378 0.297
S 0.024 0.595 0.439
S 0.846 0.744 0.325
S 0.517 0.010 0.392
S 0.642 0.819 0.669
S 0.056 0.227 0.307
S 0.646 0.066 0.865
S 0.138 0.987 0.283
S 0.855 0.095 0.791
S 0.304 0.462 0.635
S 0.173 0.306 0.727
S 0.571 0.577 0.505
S 0.899 0.994 0.488
S 0.166 0.189 0.981
S 0.306 0.092 0.688
S 0.234 0.131 0.541
S 0.868 0.630 0.671
S 0.424 0.721 0.165
S 0.806 0.196 0.108
S 0.743 0.241 0.659
S 0.433 0.204 0.464
Ca has 7 or 8 S at 2.73–3.30 Å; Hf has 7 or 8 S at 2.44–2.86 Å; Se has 0 to 2 S at 2.16–2.32 Å; S–S contacts of 2.01–2.13 Å; Se–Se contacts of 2.32–2.38 Å.
Volume 24.68 Å³/atom. Energy +1.5 meV/atom.
By those neighbours, the Ca polyhedra share corners and edges with one another and form sheets; the Hf polyhedra share faces with one another and form isolated groups; the Se polyhedra share corners with one another and form isolated groups. All the bonds between cations and anions together form isolated groups and sheets.

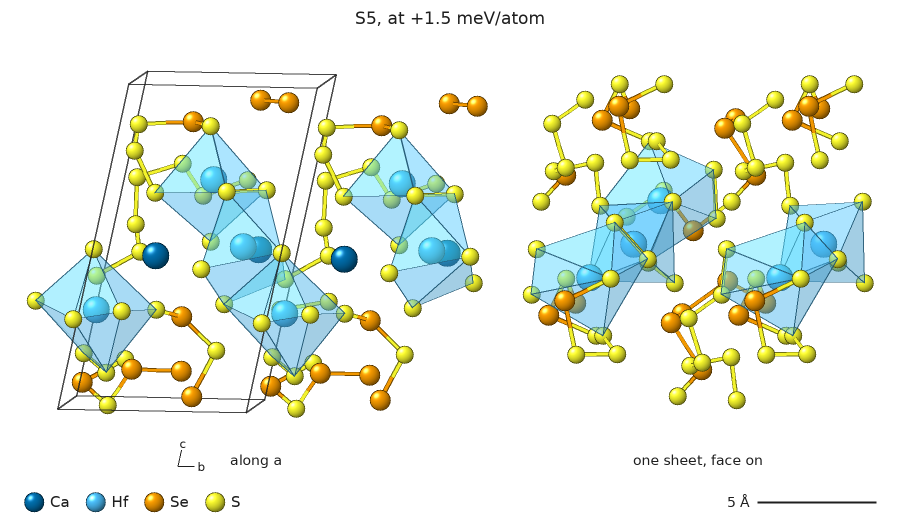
S5, at +1.5 meV/atom, seen along a (left) and as one sheet, face on (right), with its conventional cell outlined. Polyhedra are drawn round Hf, and the bonds of Ca are left out.

S6, with 37 atoms in the cell that was calculated:
P1; a 8.567, b 8.826, c 13.769, α 71.7, β 84.8, γ 69.5
Ca 0.205 0.782 0.475
Ca 0.823 0.339 0.464
Hf 0.798 0.100 0.290
Hf 0.583 0.488 0.701
Hf 0.734 0.780 0.503
Se 0.006 0.671 0.059
Se 0.515 0.698 0.062
Se 0.245 0.769 0.257
Se 0.186 0.403 0.150
Se 0.157 0.743 0.914
Se 0.307 0.902 0.941
Se 0.495 0.260 0.869
Se 0.893 0.074 0.088
S 0.635 0.148 0.137
S 0.600 0.442 0.887
S 0.259 0.610 0.687
S 0.609 0.379 0.313
S 0.994 0.592 0.443
S 0.836 0.768 0.320
S 0.515 0.022 0.371
S 0.600 0.784 0.682
S 0.845 0.378 0.255
S 0.709 0.015 0.880
S 0.127 0.017 0.289
S 0.746 0.033 0.729
S 0.341 0.417 0.619
S 0.182 0.284 0.702
S 0.558 0.603 0.502
S 0.865 0.994 0.491
S 0.186 0.265 0.039
S 0.273 0.062 0.668
S 0.196 0.116 0.517
S 0.832 0.597 0.686
S 0.473 0.820 0.181
S 0.949 0.314 0.997
S 0.835 0.236 0.684
S 0.362 0.217 0.426
Ca has 7 S at 2.70–3.14 Å; Hf has 7 S at 2.47–2.79 Å; Se has 0 to 2 S at 2.17–2.29 Å; S–S contacts of 2.02–2.14 Å; Se–Se contacts of 2.32–2.36 Å.
Volume 25.01 Å³/atom. Energy +2.1 meV/atom.
By those neighbours, the Ca polyhedra share corners and edges with one another and form sheets; the Hf polyhedra share faces with one another and form isolated groups; the Se polyhedra share corners with one another and form isolated groups. All the bonds between cations and anions together form isolated groups and sheets.

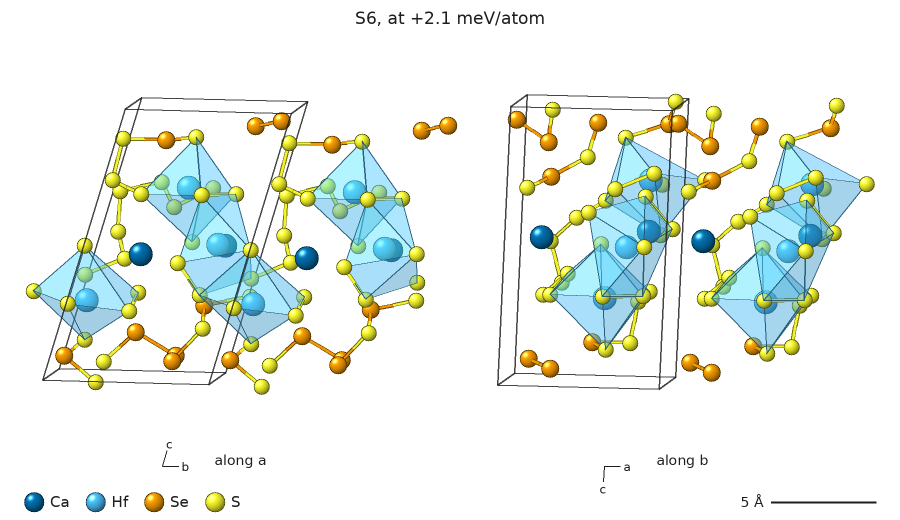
S6, at +2.1 meV/atom, seen along a (left) and along b (right), with its conventional cell outlined. Polyhedra are drawn round Hf, and the bonds of Ca are left out.

S7, with 37 atoms in the cell that was calculated:
P1; a 8.027, b 8.556, c 14.164, α 77.4, β 89.3, γ 74.7
Ca 0.253 0.817 0.465
Ca 0.874 0.329 0.464
Hf 0.830 0.074 0.293
Hf 0.604 0.525 0.689
Hf 0.769 0.773 0.492
Se 0.048 0.529 0.078
Se 0.513 0.655 0.016
Se 0.436 0.724 0.165
Se 0.278 0.285 0.090
Se 0.076 0.639 0.915
Se 0.269 0.807 0.916
Se 0.522 0.341 0.862
Se 0.024 0.020 0.036
S 0.663 0.046 0.152
S 0.733 0.456 0.857
S 0.283 0.677 0.678
S 0.687 0.380 0.289
S 0.037 0.599 0.432
S 0.858 0.747 0.318
S 0.527 0.012 0.386
S 0.653 0.820 0.662
S 0.066 0.231 0.300
S 0.658 0.067 0.857
S 0.149 0.991 0.277
S 0.867 0.096 0.783
S 0.315 0.463 0.628
S 0.185 0.306 0.720
S 0.581 0.579 0.498
S 0.910 0.997 0.481
S 0.180 0.193 0.975
S 0.318 0.093 0.682
S 0.246 0.133 0.535
S 0.881 0.632 0.664
S 0.421 0.489 0.259
S 0.817 0.200 0.101
S 0.754 0.243 0.651
S 0.445 0.205 0.458
Ca has 7 or 8 S at 2.74–3.30 Å; Hf has 7 or 8 S at 2.44–2.86 Å; Se has 0 to 2 S at 2.16–2.32 Å; S–S contacts of 2.01–2.13 Å; Se–Se contacts of 2.32–2.37 Å.
Volume 24.72 Å³/atom. Energy +2.9 meV/atom.
By those neighbours, the Ca polyhedra share corners and edges with one another and form sheets; the Hf polyhedra share faces with one another and form isolated groups; the Se polyhedra share corners with one another and form isolated groups. All the bonds between cations and anions together form isolated groups and sheets.

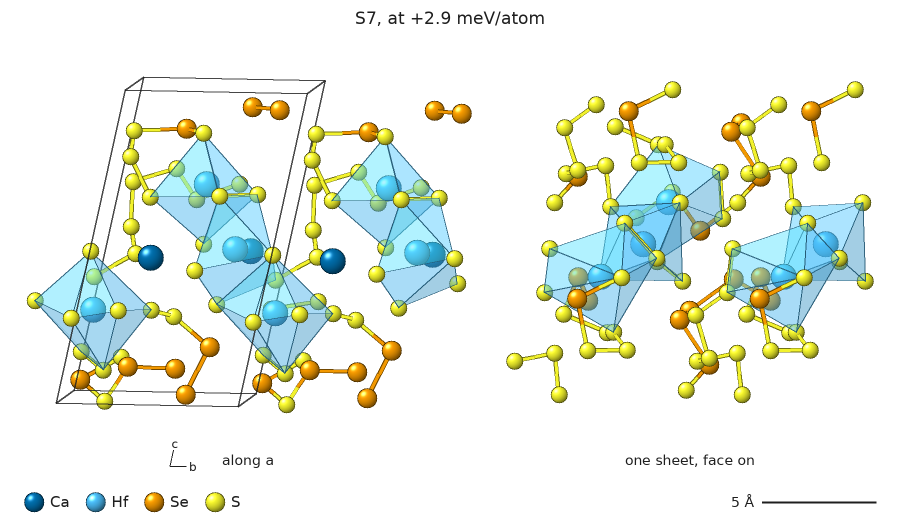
S7, at +2.9 meV/atom, seen along a (left) and as one sheet, face on (right), with its conventional cell outlined. Polyhedra are drawn round Hf, and the bonds of Ca are left out.

S8, with 37 atoms in the cell that was calculated:
P1; a 8.224, b 8.802, c 14.059, α 75.7, β 89.9, γ 74.2
Ca 0.259 0.770 0.450
Ca 0.859 0.282 0.492
Hf 0.838 0.040 0.301
Hf 0.602 0.492 0.698
Hf 0.774 0.739 0.502
Se 0.927 0.715 0.941
Se 0.511 0.668 0.050
Se 0.245 0.714 0.245
Se 0.998 0.530 0.097
Se 0.180 0.719 0.868
Se 0.324 0.876 0.927
Se 0.476 0.334 0.869
Se 0.985 0.191 0.008
S 0.707 0.004 0.151
S 0.628 0.503 0.870
S 0.279 0.607 0.656
S 0.683 0.324 0.313
S 0.032 0.555 0.452
S 0.869 0.712 0.330
S 0.544 0.973 0.383
S 0.639 0.783 0.663
S 0.943 0.291 0.302
S 0.666 0.084 0.904
S 0.146 0.969 0.262
S 0.707 0.052 0.766
S 0.370 0.387 0.618
S 0.207 0.261 0.701
S 0.593 0.551 0.503
S 0.925 0.952 0.490
S 0.154 0.296 0.077
S 0.301 0.041 0.668
S 0.243 0.091 0.517
S 0.868 0.600 0.682
S 0.480 0.760 0.181
S 0.768 0.221 0.106
S 0.834 0.225 0.707
S 0.443 0.165 0.448
Ca has 7 S at 2.75–3.32 Å; Hf has 7 or 8 S at 2.46–2.83 Å; Se has 0 to 2 S at 2.17–2.26 Å; S–S contacts of 2.04–2.13 Å; Se–Se contacts of 2.33–2.37 Å.
Volume 25.57 Å³/atom. Energy +3.4 meV/atom.
By those neighbours, the Ca polyhedra share corners and edges with one another and form sheets; the Hf polyhedra share faces with one another and form isolated groups; the Se polyhedra share corners with one another and form isolated groups. All the bonds between cations and anions together form isolated groups and sheets.

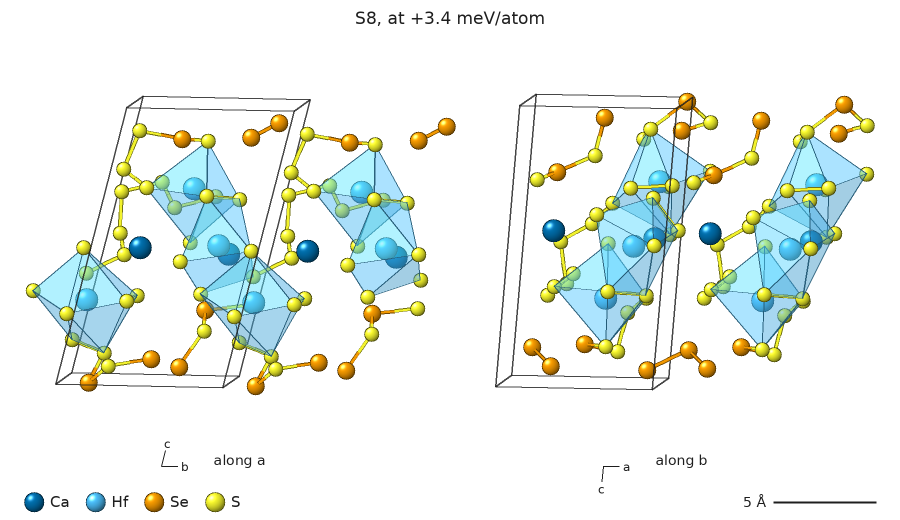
S8, at +3.4 meV/atom, seen along a (left) and along b (right), with its conventional cell outlined. Polyhedra are drawn round Hf, and the bonds of Ca are left out.

S9, with 37 atoms in the cell that was calculated:
P1; a 8.221, b 9.015, c 13.960, α 76.6, β 87.3, γ 71.0
Ca 0.730 0.753 0.457
Ca 0.133 0.234 0.468
Hf 0.140 0.605 0.305
Hf 0.402 0.859 0.698
Hf 0.217 0.759 0.500
Se 0.979 0.249 0.017
Se 0.549 0.011 0.103
Se 0.238 0.194 0.256
Se 0.991 0.641 0.893
Se 0.766 0.307 0.134
Se 0.535 0.278 0.058
Se 0.519 0.909 0.869
Se 0.171 0.581 0.111
S 0.263 0.754 0.158
S 0.367 0.749 0.875
S 0.726 0.755 0.666
S 0.370 0.331 0.318
S 0.935 0.979 0.443
S 0.084 0.904 0.325
S 0.459 0.602 0.397
S 0.375 0.596 0.669
S 0.921 0.446 0.303
S 0.328 0.155 0.874
S 0.826 0.696 0.270
S 0.279 0.269 0.729
S 0.637 0.004 0.628
S 0.798 0.050 0.726
S 0.393 0.939 0.500
S 0.085 0.547 0.494
S 0.916 0.718 0.031
S 0.705 0.293 0.701
S 0.768 0.375 0.556
S 0.138 0.772 0.675
S 0.465 0.979 0.260
S 0.866 0.457 0.894
S 0.159 0.128 0.681
S 0.570 0.363 0.474
Ca has 7 S at 2.77–3.31 Å (uncounted ones from 3.40); Hf has 7 S at 2.48–2.96 Å; Se has 0 to 2 S at 2.18–2.28 Å; S–S contacts of 2.03–2.14 Å; Se–Se contacts of 2.31–2.35 Å.
Volume 25.70 Å³/atom. Energy +3.9 meV/atom.
By those neighbours, the Ca polyhedra share corners and edges with one another and form sheets; the Hf polyhedra share faces with one another and form isolated groups; the Se polyhedra share corners with one another and form isolated groups. All the bonds between cations and anions together form isolated groups and sheets.

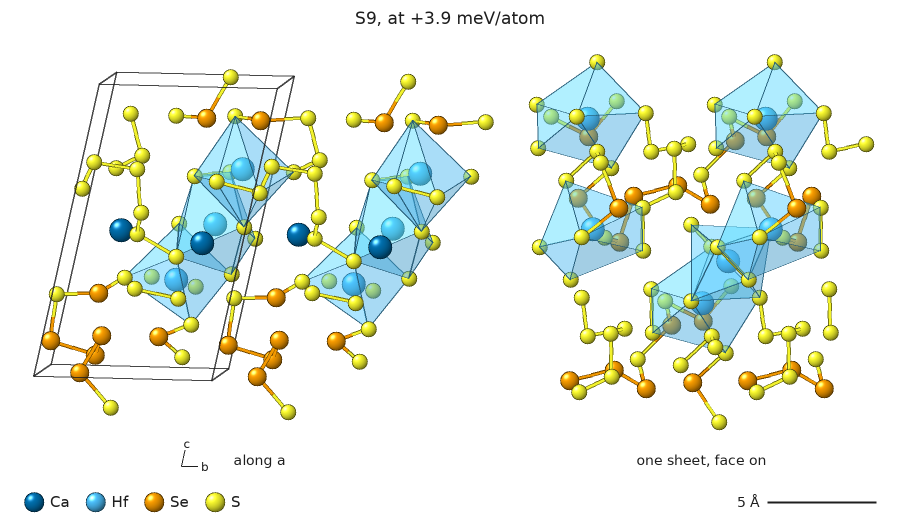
S9, at +3.9 meV/atom, seen along a (left) and as one sheet, face on (right), with its conventional cell outlined. Polyhedra are drawn round Hf, and the bonds of Ca are left out.

S10, with 37 atoms in the cell that was calculated:
P1; a 8.227, b 8.621, c 13.944, α 77.9, β 87.5, γ 73.4
Ca 0.253 0.784 0.472
Ca 0.855 0.315 0.467
Hf 0.829 0.039 0.297
Hf 0.590 0.511 0.703
Hf 0.765 0.758 0.509
Se 0.034 0.559 0.077
Se 0.534 0.639 0.058
Se 0.276 0.699 0.266
Se 0.245 0.323 0.147
Se 0.151 0.644 0.927
Se 0.315 0.817 0.950
Se 0.508 0.321 0.878
Se 0.975 0.172 0.019
S 0.651 0.075 0.150
S 0.682 0.469 0.876
S 0.272 0.662 0.688
S 0.650 0.328 0.314
S 0.025 0.572 0.446
S 0.849 0.712 0.333
S 0.530 0.979 0.396
S 0.639 0.805 0.679
S 0.899 0.310 0.266
S 0.675 0.056 0.877
S 0.160 0.957 0.288
S 0.869 0.095 0.790
S 0.315 0.445 0.638
S 0.175 0.297 0.729
S 0.582 0.566 0.512
S 0.909 0.976 0.486
S 0.235 0.152 0.048
S 0.299 0.080 0.688
S 0.230 0.112 0.541
S 0.863 0.613 0.682
S 0.499 0.754 0.185
S 0.896 0.960 0.120
S 0.743 0.231 0.661
S 0.422 0.184 0.458
Ca has 7 S at 2.71–3.23 Å (uncounted ones from 3.25); Hf has 7 or 8 S at 2.45–2.89 Å; Se has 0 to 2 S at 2.15–2.31 Å; S–S contacts of 2.02–2.14 Å; Se–Se contacts of 2.32–2.36 Å.
Volume 25.05 Å³/atom. Energy +4.6 meV/atom.
By those neighbours, the Ca polyhedra share corners and edges with one another and form sheets; the Hf polyhedra share faces with one another and form isolated groups; the Se polyhedra share corners with one another and form isolated groups. All the bonds between cations and anions together form isolated groups and sheets.

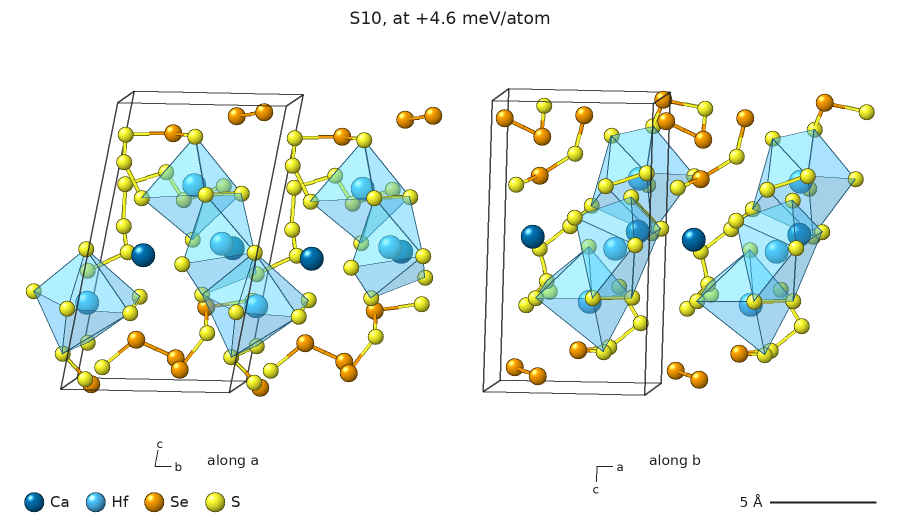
S10, at +4.6 meV/atom, seen along a (left) and along b (right), with its conventional cell outlined. Polyhedra are drawn round Hf, and the bonds of Ca are left out.

S11, with 37 atoms in the cell that was calculated:
P1; a 8.241, b 9.088, c 13.512, α 80.4, β 86.8, γ 70.4
Ca 0.709 0.766 0.451
Ca 0.108 0.245 0.470
Hf 0.134 0.594 0.301
Hf 0.377 0.896 0.700
Hf 0.198 0.768 0.504
Se 0.872 0.229 0.923
Se 0.568 0.058 0.113
Se 0.216 0.186 0.254
Se 0.939 0.605 0.886
Se 0.963 0.120 0.090
Se 0.706 0.217 0.174
Se 0.504 0.960 0.869
Se 0.180 0.545 0.100
S 0.286 0.705 0.156
S 0.338 0.814 0.882
S 0.701 0.788 0.662
S 0.354 0.316 0.322
S 0.921 0.981 0.439
S 0.085 0.890 0.323
S 0.445 0.604 0.396
S 0.353 0.629 0.675
S 0.905 0.447 0.297
S 0.323 0.209 0.880
S 0.822 0.693 0.261
S 0.259 0.305 0.734
S 0.610 0.031 0.620
S 0.774 0.083 0.717
S 0.367 0.952 0.500
S 0.065 0.560 0.494
S 0.937 0.710 0.020
S 0.678 0.323 0.700
S 0.748 0.396 0.555
S 0.113 0.803 0.684
S 0.446 0.970 0.247
S 0.746 0.482 0.923
S 0.135 0.163 0.688
S 0.560 0.374 0.469
Ca has 6 or 7 S at 2.78–3.33 Å (uncounted ones from 3.34); Hf has 7 S at 2.48–2.96 Å; Se has 0 to 2 S at 2.17–2.27 Å; S–S contacts of 2.03–2.14 Å; Se–Se contacts of 2.32–2.38 Å.
Volume 25.40 Å³/atom. Energy +4.7 meV/atom.
By those neighbours, the Ca polyhedra share corners and edges with one another and form chains; the Hf polyhedra share faces with one another and form isolated groups; the Se polyhedra share corners with one another and form isolated groups. All the bonds between cations and anions together form isolated groups and sheets.

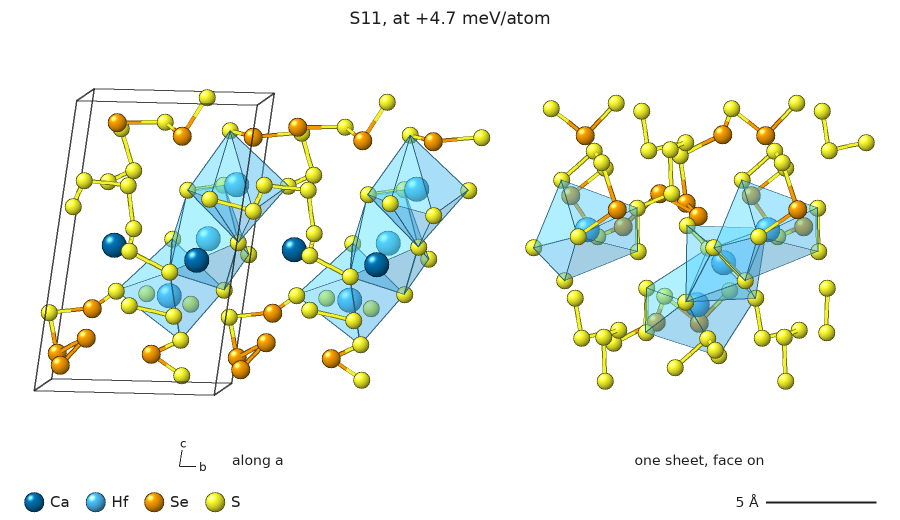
S11, at +4.7 meV/atom, seen along a (left) and as one sheet, face on (right), with its conventional cell outlined. Polyhedra are drawn round Hf, and the bonds of Ca are left out.

S12, with 37 atoms in the cell that was calculated:
P1; a 8.372, b 8.847, c 13.910, α 72.9, β 85.8, γ 73.7
Ca 0.744 0.782 0.462
Ca 0.148 0.236 0.480
Hf 0.141 0.656 0.295
Hf 0.416 0.845 0.705
Hf 0.231 0.767 0.502
Se 0.964 0.344 0.034
Se 0.471 0.301 0.067
Se 0.721 0.022 0.254
Se 0.063 0.500 0.887
Se 0.894 0.144 0.983
Se 0.618 0.243 0.926
Se 0.515 0.883 0.887
Se 0.888 0.745 0.049
S 0.224 0.852 0.140
S 0.412 0.683 0.883
S 0.732 0.771 0.671
S 0.303 0.366 0.301
S 0.969 0.996 0.458
S 0.106 0.955 0.330
S 0.437 0.651 0.374
S 0.385 0.581 0.671
S 0.047 0.404 0.286
S 0.291 0.085 0.907
S 0.824 0.754 0.267
S 0.271 0.237 0.764
S 0.633 0.024 0.623
S 0.801 0.084 0.704
S 0.411 0.950 0.503
S 0.082 0.565 0.490
S 0.928 0.756 0.891
S 0.714 0.333 0.662
S 0.760 0.412 0.508
S 0.159 0.748 0.685
S 0.486 0.059 0.172
S 0.156 0.675 0.101
S 0.177 0.103 0.694
S 0.555 0.402 0.437
Ca has 6 or 7 S at 2.74–3.24 Å; Hf has 7 or 8 S at 2.47–2.77 Å; Se has 0 to 2 S at 2.18–2.26 Å; S–S contacts of 2.03–2.13 Å; Se–Se contacts of 2.32–2.35 Å.
Volume 25.56 Å³/atom. Energy +4.9 meV/atom.
By those neighbours, the Ca polyhedra share corners and edges with one another and form sheets; the Hf polyhedra share faces with one another and form isolated groups; the Se polyhedra share corners with one another and form isolated groups. All the bonds between cations and anions together form isolated groups and sheets.

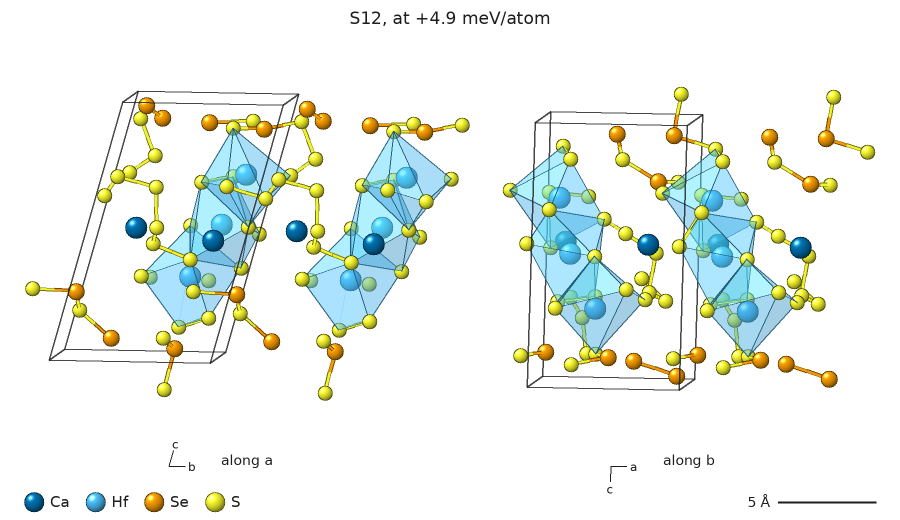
S12, at +4.9 meV/atom, seen along a (left) and along b (right), with its conventional cell outlined. Polyhedra are drawn round Hf, and the bonds of Ca are left out.

S13, with 37 atoms in the cell that was calculated:
P1; a 8.832, b 9.957, c 12.140, α 71.9, β 85.6, γ 65.7
Ca 0.797 0.781 0.070
Ca 0.107 0.997 0.839
Hf 0.757 0.361 0.124
Hf 0.025 0.977 0.179
Hf 0.406 0.690 0.138
Se 0.499 0.840 0.746
Se 0.086 0.602 0.365
Se 0.549 0.038 0.390
Se 0.144 0.435 0.977
Se 0.523 0.803 0.468
Se 0.346 0.985 0.131
Se 0.506 0.085 0.664
Se 0.108 0.035 0.560
S 0.445 0.904 0.977
S 0.692 0.561 0.227
S 0.869 0.543 0.968
S 0.735 0.128 0.061
S 0.049 0.199 0.240
S 0.491 0.529 0.993
S 0.249 0.732 0.326
S 0.801 0.980 0.844
S 0.920 0.196 0.981
S 0.956 0.821 0.764
S 0.113 0.793 0.054
S 0.860 0.813 0.283
S 0.951 0.288 0.508
S 0.667 0.713 0.635
S 0.142 0.491 0.683
S 0.922 0.932 0.588
S 0.301 0.600 0.654
S 0.856 0.139 0.315
S 0.656 0.306 0.688
S 0.444 0.410 0.158
S 0.369 0.178 0.492
S 0.484 0.486 0.560
S 0.217 0.318 0.841
S 0.874 0.339 0.659
Ca has 6 or 7 S at 2.75–3.30 Å; Hf has 6 to 8 S at 2.46–2.74 Å; Se has 1 or 2 S at 2.20–2.24 Å; S–S contacts of 2.05–2.10 Å; Se–Se contacts of 2.34–2.36 Å.
Volume 24.95 Å³/atom. Energy +5.0 meV/atom.
By those neighbours, the Ca polyhedra share corners and edges with one another and form chains; the Hf polyhedra share edges and faces with one another and form chains; the Se polyhedra share corners with one another and form isolated groups. All the bonds between cations and anions together form isolated groups and sheets.

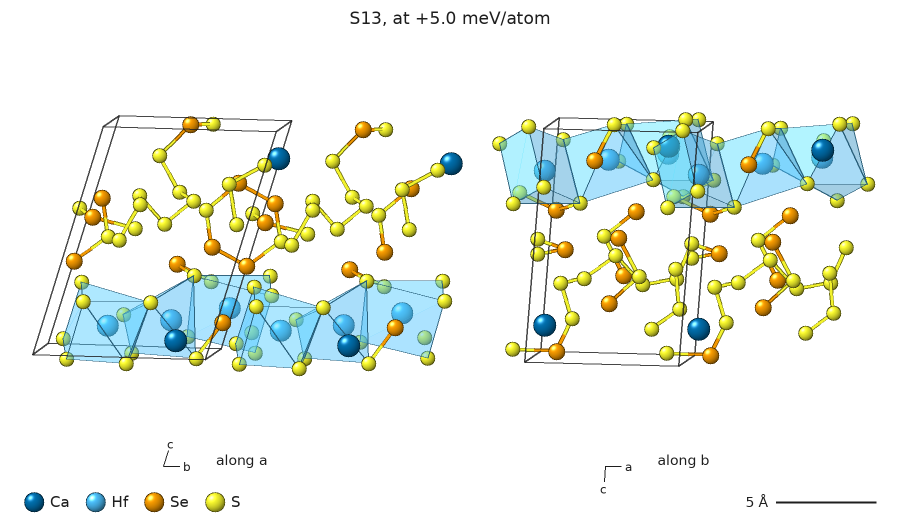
S13, at +5.0 meV/atom, seen along a (left) and along b (right), with its conventional cell outlined. Polyhedra are drawn round Hf, and the bonds of Ca are left out.

S14, with 37 atoms in the cell that was calculated:
P1; a 8.051, b 8.548, c 14.271, α 77.0, β 89.4, γ 74.5
Ca 0.251 0.817 0.464
Ca 0.873 0.330 0.466
Hf 0.826 0.077 0.298
Hf 0.603 0.524 0.690
Hf 0.767 0.774 0.495
Se 0.048 0.526 0.075
Se 0.491 0.661 0.008
Se 0.398 0.499 0.262
Se 0.172 0.189 0.974
Se 0.078 0.640 0.915
Se 0.423 0.739 0.155
Se 0.521 0.338 0.862
Se 0.807 0.213 0.098
S 0.649 0.049 0.161
S 0.727 0.458 0.857
S 0.281 0.677 0.677
S 0.682 0.383 0.294
S 0.034 0.599 0.435
S 0.854 0.749 0.322
S 0.524 0.014 0.390
S 0.652 0.820 0.663
S 0.064 0.232 0.302
S 0.662 0.064 0.859
S 0.144 0.992 0.278
S 0.870 0.095 0.785
S 0.316 0.462 0.629
S 0.185 0.306 0.721
S 0.581 0.579 0.501
S 0.909 0.997 0.484
S 0.012 0.025 0.042
S 0.257 0.800 0.917
S 0.243 0.132 0.538
S 0.879 0.630 0.666
S 0.315 0.091 0.684
S 0.258 0.288 0.088
S 0.756 0.242 0.654
S 0.442 0.206 0.462
Ca has 7 or 8 S at 2.74–3.32 Å; Hf has 7 S at 2.45–2.88 Å; Se has 0 to 2 S at 2.16–2.32 Å; S–S contacts of 2.01–2.13 Å; Se–Se contacts of 2.32–2.35 Å.
Volume 24.89 Å³/atom. Energy +5.0 meV/atom.
By those neighbours, the Ca polyhedra share corners and edges with one another and form sheets; the Hf polyhedra share faces with one another and form isolated groups; the Se polyhedra share corners with one another and form isolated groups. All the bonds between cations and anions together form isolated groups and sheets.

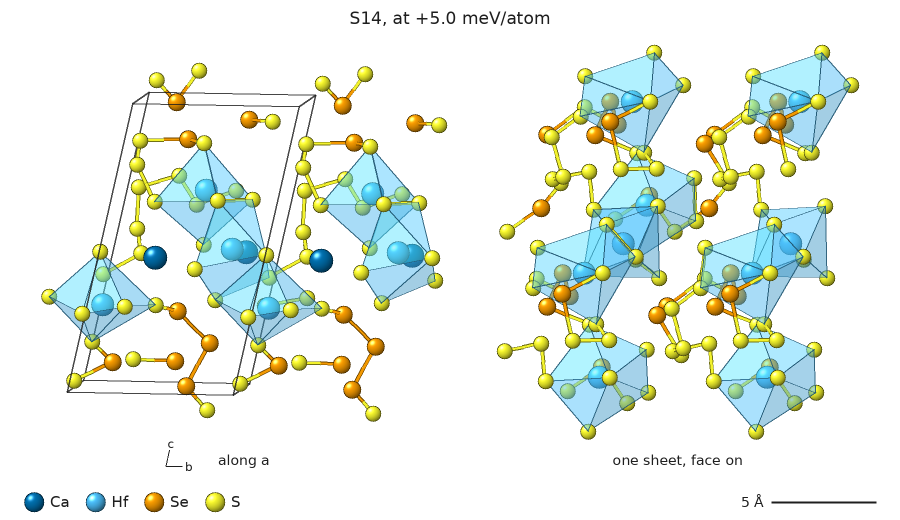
S14, at +5.0 meV/atom, seen along a (left) and as one sheet, face on (right), with its conventional cell outlined. Polyhedra are drawn round Hf, and the bonds of Ca are left out.

S15, with 37 atoms in the cell that was calculated:
P1; a 8.044, b 8.558, c 14.218, α 77.3, β 89.3, γ 74.5
Ca 0.263 0.817 0.471
Ca 0.884 0.329 0.474
Hf 0.838 0.074 0.305
Hf 0.614 0.526 0.698
Hf 0.779 0.774 0.503
Se 0.060 0.523 0.084
Se 0.517 0.647 0.030
Se 0.410 0.500 0.269
Se 0.183 0.189 0.981
Se 0.084 0.636 0.923
Se 0.283 0.798 0.924
Se 0.530 0.342 0.870
Se 0.821 0.206 0.105
S 0.662 0.044 0.168
S 0.735 0.463 0.867
S 0.292 0.679 0.684
S 0.694 0.382 0.301
S 0.046 0.598 0.443
S 0.866 0.747 0.330
S 0.536 0.013 0.397
S 0.663 0.821 0.671
S 0.076 0.230 0.309
S 0.672 0.068 0.868
S 0.156 0.990 0.285
S 0.881 0.099 0.794
S 0.327 0.463 0.636
S 0.196 0.309 0.728
S 0.593 0.579 0.508
S 0.921 0.997 0.491
S 0.030 0.020 0.049
S 0.327 0.094 0.691
S 0.254 0.133 0.545
S 0.890 0.632 0.674
S 0.438 0.723 0.167
S 0.271 0.287 0.096
S 0.768 0.243 0.662
S 0.453 0.206 0.468
Ca has 7 S at 2.74–3.14 Å; Hf has 7 S at 2.45–2.87 Å; Se has 0 to 2 S at 2.16–2.32 Å; S–S contacts of 2.02–2.13 Å; Se–Se contacts of 2.32–2.38 Å.
Volume 24.83 Å³/atom. Energy +5.1 meV/atom.
By those neighbours, the Ca polyhedra share corners and edges with one another and form sheets; the Hf polyhedra share faces with one another and form isolated groups; the Se polyhedra share corners with one another and form isolated groups. All the bonds between cations and anions together form isolated groups and sheets.

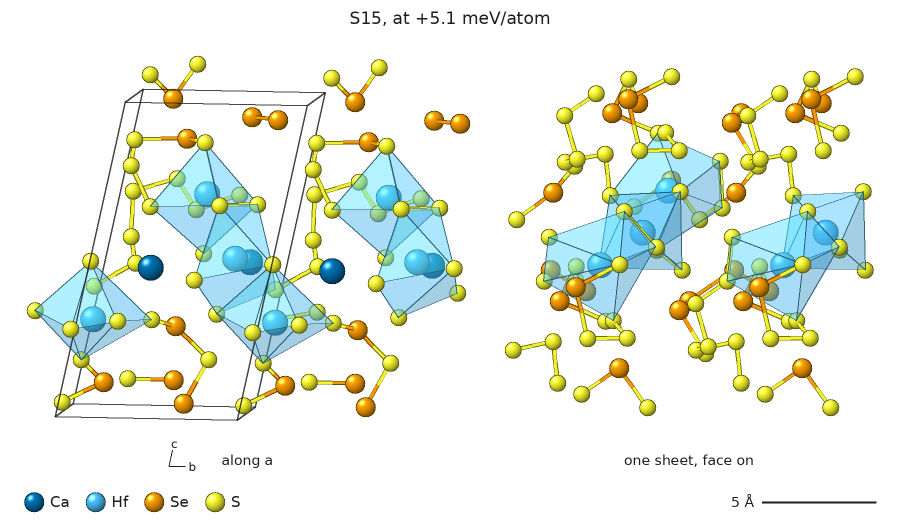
S15, at +5.1 meV/atom, seen along a (left) and as one sheet, face on (right), with its conventional cell outlined. Polyhedra are drawn round Hf, and the bonds of Ca are left out.

S16, with 37 atoms in the cell that was calculated:
P1; a 8.316, b 8.946, c 13.843, α 74.0, β 86.3, γ 73.0
Ca 0.245 0.748 0.462
Ca 0.842 0.275 0.484
Hf 0.845 0.025 0.299
Hf 0.587 0.459 0.702
Hf 0.764 0.724 0.507
Se 0.007 0.659 0.911
Se 0.509 0.627 0.056
Se 0.259 0.704 0.252
Se 0.982 0.524 0.080
Se 0.086 0.873 0.940
Se 0.373 0.836 0.918
Se 0.478 0.262 0.875
Se 0.060 0.177 0.014
S 0.768 0.968 0.144
S 0.609 0.437 0.883
S 0.266 0.570 0.672
S 0.674 0.304 0.305
S 0.025 0.536 0.460
S 0.881 0.696 0.333
S 0.549 0.955 0.378
S 0.613 0.748 0.677
S 0.930 0.284 0.292
S 0.681 0.022 0.893
S 0.160 0.954 0.270
S 0.721 0.020 0.746
S 0.361 0.365 0.620
S 0.198 0.233 0.705
S 0.583 0.543 0.503
S 0.907 0.938 0.495
S 0.181 0.294 0.095
S 0.286 0.020 0.666
S 0.229 0.073 0.514
S 0.845 0.572 0.689
S 0.497 0.739 0.180
S 0.813 0.189 0.098
S 0.830 0.208 0.697
S 0.428 0.148 0.439
Ca has 6 or 7 S at 2.70–3.18 Å; Hf has 7 or 8 S at 2.47–2.80 Å; Se has 0 to 2 S at 2.18–2.29 Å; S–S contacts of 2.04–2.13 Å; Se–Se contacts of 2.32–2.35 Å.
Volume 25.59 Å³/atom. Energy +5.4 meV/atom.
By those neighbours, the Ca polyhedra share corners and edges with one another and form sheets; the Hf polyhedra share faces with one another and form isolated groups; the Se polyhedra share corners with one another and form isolated groups. All the bonds between cations and anions together form isolated groups and sheets.

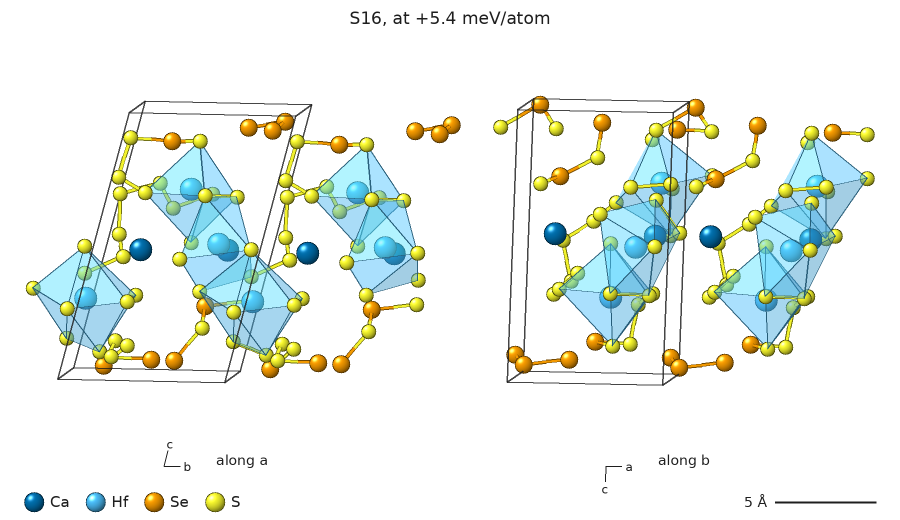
S16, at +5.4 meV/atom, seen along a (left) and along b (right), with its conventional cell outlined. Polyhedra are drawn round Hf, and the bonds of Ca are left out.

S17, with 37 atoms in the cell that was calculated:
P1; a 8.318, b 8.905, c 13.830, α 72.2, β 83.6, γ 71.3
Ca 0.764 0.750 0.464
Ca 0.162 0.209 0.478
Hf 0.180 0.623 0.294
Hf 0.419 0.820 0.708
Hf 0.244 0.735 0.511
Se 0.945 0.272 0.060
Se 0.476 0.279 0.066
Se 0.746 0.983 0.250
Se 0.816 0.523 0.093
Se 0.858 0.321 0.897
Se 0.614 0.224 0.918
Se 0.526 0.856 0.884
Se 0.977 0.868 0.997
S 0.359 0.665 0.137
S 0.410 0.665 0.890
S 0.744 0.726 0.679
S 0.364 0.320 0.318
S 0.980 0.973 0.454
S 0.140 0.923 0.332
S 0.469 0.622 0.383
S 0.392 0.554 0.682
S 0.114 0.379 0.272
S 0.311 0.079 0.904
S 0.854 0.712 0.272
S 0.277 0.224 0.757
S 0.650 0.982 0.626
S 0.814 0.034 0.710
S 0.423 0.916 0.509
S 0.109 0.533 0.493
S 0.030 0.615 0.004
S 0.720 0.285 0.673
S 0.789 0.376 0.521
S 0.158 0.727 0.694
S 0.510 0.029 0.168
S 0.150 0.866 0.119
S 0.174 0.087 0.698
S 0.601 0.372 0.438
Ca has 6 or 7 S at 2.75–3.12 Å; Hf has 7 or 8 S at 2.47–2.81 Å; Se has 0 to 2 S at 2.13–2.33 Å; S–S contacts of 2.03–2.14 Å; Se–Se contacts of 2.31–2.40 Å.
Volume 24.96 Å³/atom. Energy +5.6 meV/atom.
By those neighbours, the Ca polyhedra share corners and edges with one another and form sheets; the Hf polyhedra share faces with one another and form isolated groups; the Se polyhedra share corners with one another and form isolated groups. All the bonds between cations and anions together form isolated groups and sheets.

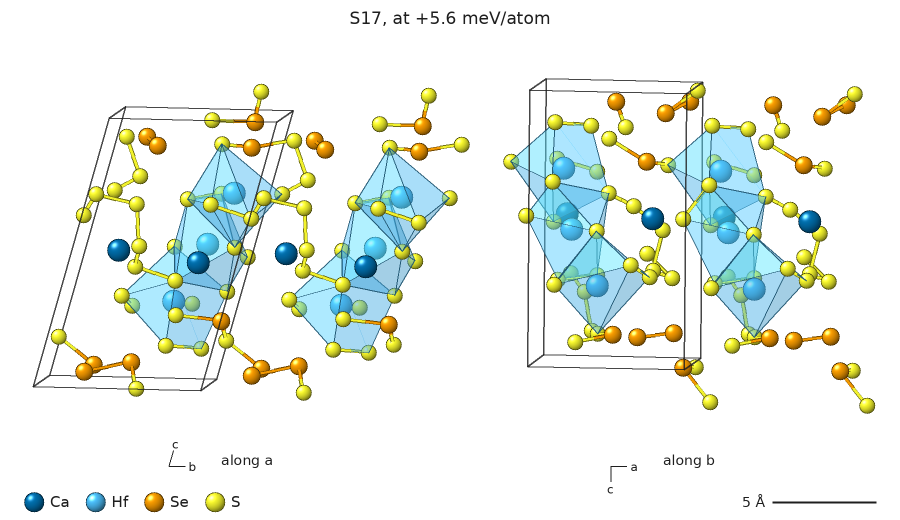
S17, at +5.6 meV/atom, seen along a (left) and along b (right), with its conventional cell outlined. Polyhedra are drawn round Hf, and the bonds of Ca are left out.

S18, with 37 atoms in the cell that was calculated:
P1; a 8.473, b 8.712, c 13.831, α 79.0, β 83.1, γ 72.4
Ca 0.774 0.765 0.465
Ca 0.163 0.214 0.487
Hf 0.194 0.592 0.303
Hf 0.412 0.864 0.703
Hf 0.257 0.746 0.506
Se 0.907 0.348 0.066
Se 0.494 0.231 0.102
Se 0.783 0.973 0.255
Se 0.766 0.620 0.015
Se 0.881 0.217 0.938
Se 0.593 0.258 0.936
Se 0.492 0.933 0.880
Se 0.038 0.835 0.040
S 0.377 0.695 0.165
S 0.391 0.732 0.876
S 0.732 0.762 0.675
S 0.340 0.294 0.312
S 0.003 0.973 0.453
S 0.169 0.898 0.332
S 0.483 0.592 0.388
S 0.385 0.590 0.671
S 0.086 0.347 0.295
S 0.272 0.151 0.906
S 0.879 0.701 0.278
S 0.252 0.279 0.767
S 0.651 0.012 0.627
S 0.813 0.079 0.707
S 0.432 0.932 0.508
S 0.106 0.545 0.494
S 0.956 0.730 0.931
S 0.721 0.326 0.674
S 0.784 0.384 0.524
S 0.157 0.767 0.685
S 0.575 0.973 0.168
S 0.221 0.601 0.108
S 0.169 0.127 0.700
S 0.599 0.352 0.451
Ca has 7 S at 2.74–3.26 Å; Hf has 7 or 8 S at 2.45–2.84 Å; Se has 0 to 2 S at 2.18–2.27 Å; S–S contacts of 2.03–2.13 Å; Se–Se contacts of 2.32–2.35 Å.
Volume 25.76 Å³/atom. Energy +5.7 meV/atom.
By those neighbours, the Ca polyhedra share corners and edges with one another and form sheets; the Hf polyhedra share faces with one another and form isolated groups; the Se polyhedra share corners with one another and form isolated groups. All the bonds between cations and anions together form isolated groups and sheets.

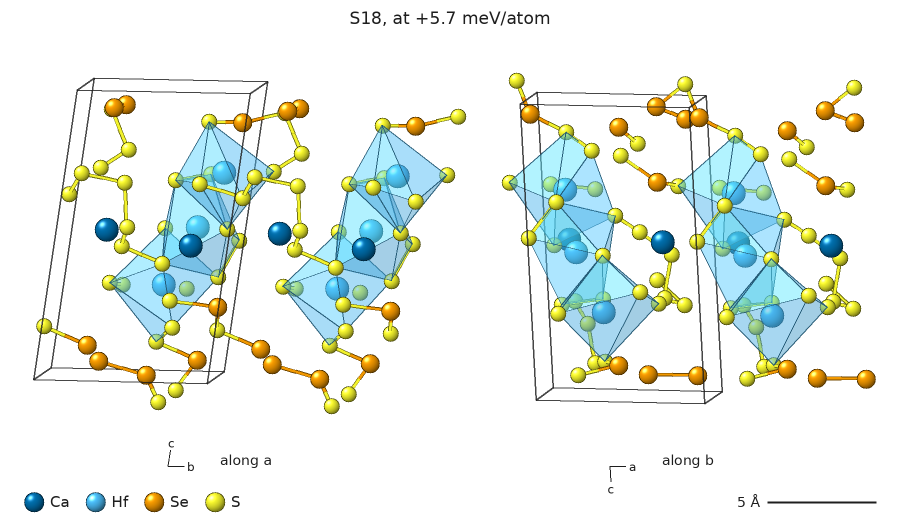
S18, at +5.7 meV/atom, seen along a (left) and along b (right), with its conventional cell outlined. Polyhedra are drawn round Hf, and the bonds of Ca are left out.

S19, with 37 atoms in the cell that was calculated:
P1; a 8.541, b 10.039, c 12.659, α 67.9, β 89.7, γ 67.9
Ca 0.585 0.251 0.937
Ca 0.122 0.959 0.155
Hf 0.129 0.674 0.866
Hf 0.004 0.058 0.818
Hf 0.115 0.337 0.862
Se 0.444 0.126 0.304
Se 0.692 0.442 0.670
Se 0.633 0.956 0.658
Se 0.570 0.622 0.031
Se 0.424 0.221 0.543
Se 0.336 0.059 0.870
Se 0.644 0.854 0.419
Se 0.179 0.857 0.425
S 0.347 0.111 0.027
S 0.281 0.491 0.771
S 0.421 0.493 0.014
S 0.867 0.870 0.934
S 0.250 0.881 0.748
S 0.032 0.469 0.005
S 0.977 0.341 0.672
S 0.759 0.026 0.177
S 0.113 0.803 0.011
S 0.851 0.165 0.222
S 0.924 0.198 0.953
S 0.677 0.209 0.732
S 0.127 0.644 0.460
S 0.285 0.163 0.436
S 0.517 0.489 0.316
S 0.928 0.055 0.398
S 0.754 0.426 0.409
S 0.009 0.919 0.675
S 0.881 0.672 0.235
S 0.873 0.597 0.844
S 0.547 0.826 0.582
S 0.903 0.444 0.283
S 0.481 0.693 0.177
S 0.122 0.636 0.299
Ca has 6 or 7 S at 2.73–3.15 Å; Hf has 6 to 8 S at 2.45–2.75 Å; Se has 1 or 2 S at 2.18–2.26 Å; S–S contacts of 2.04–2.10 Å; Se–Se contacts of 2.43–2.45 Å.
Volume 24.86 Å³/atom. Energy +5.7 meV/atom.
By those neighbours, the Ca polyhedra share corners and edges with one another and form chains; the Hf polyhedra share edges and faces with one another and form chains; the Se polyhedra share corners with one another and form isolated groups. All the bonds between cations and anions together form isolated groups and sheets.

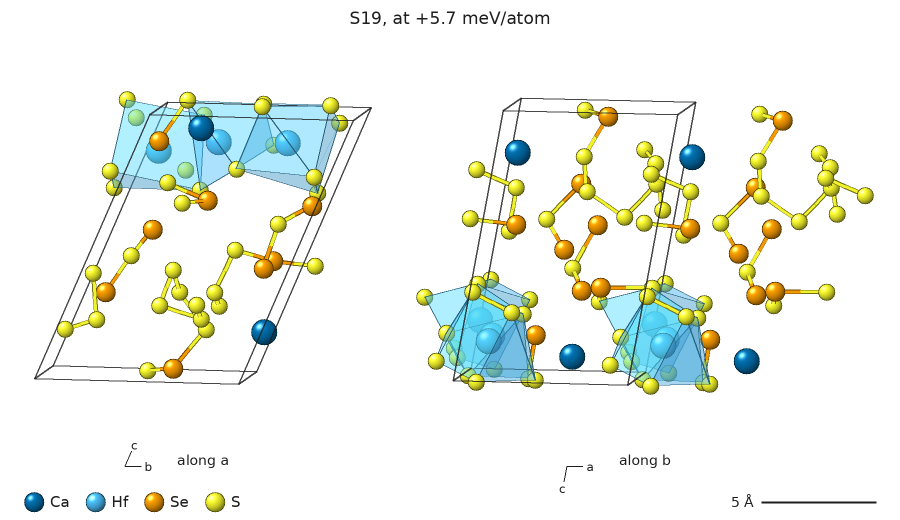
S19, at +5.7 meV/atom, seen along a (left) and along b (right), with its conventional cell outlined. Polyhedra are drawn round Hf, and the bonds of Ca are left out.

S20, with 37 atoms in the cell that was calculated:
P1; a 8.311, b 8.710, c 14.187, α 74.1, β 87.7, γ 70.8
Ca 0.209 0.750 0.472
Ca 0.839 0.283 0.482
Hf 0.797 0.060 0.300
Hf 0.588 0.475 0.699
Hf 0.736 0.740 0.493
Se 0.032 0.703 0.030
Se 0.534 0.667 0.043
Se 0.376 0.520 0.267
Se 0.201 0.421 0.065
Se 0.139 0.809 0.881
Se 0.358 0.897 0.925
Se 0.492 0.299 0.877
Se 0.035 0.114 0.044
S 0.650 0.071 0.144
S 0.635 0.471 0.870
S 0.258 0.606 0.680
S 0.651 0.366 0.308
S 0.998 0.555 0.435
S 0.828 0.731 0.319
S 0.504 0.995 0.377
S 0.618 0.770 0.662
S 0.028 0.199 0.308
S 0.695 0.043 0.902
S 0.113 0.958 0.286
S 0.715 0.018 0.763
S 0.336 0.392 0.630
S 0.185 0.253 0.714
S 0.559 0.553 0.504
S 0.873 0.953 0.493
S 0.064 0.350 0.959
S 0.291 0.034 0.676
S 0.213 0.089 0.529
S 0.850 0.577 0.670
S 0.432 0.743 0.177
S 0.790 0.231 0.114
S 0.825 0.201 0.696
S 0.398 0.178 0.451
Ca has 7 S at 2.73–3.28 Å; Hf has 7 or 8 S at 2.47–2.79 Å; Se has 0 to 2 S at 2.16–2.28 Å; S–S contacts of 2.04–2.13 Å; Se–Se contacts of 2.32–2.36 Å.
Volume 25.18 Å³/atom. Energy +5.9 meV/atom.

S21, with 37 atoms in the cell that was calculated:
P1; a 8.295, b 8.854, c 14.023, α 74.8, β 88.5, γ 73.1
Ca 0.240 0.754 0.461
Ca 0.840 0.280 0.485
Hf 0.830 0.034 0.300
Hf 0.593 0.473 0.701
Hf 0.761 0.732 0.504
Se 0.086 0.618 0.895
Se 0.509 0.648 0.061
Se 0.241 0.709 0.252
Se 0.015 0.523 0.060
Se 0.105 0.869 0.903
Se 0.388 0.865 0.922
Se 0.488 0.290 0.876
Se 0.040 0.147 0.026
S 0.724 0.988 0.148
S 0.621 0.469 0.877
S 0.270 0.588 0.667
S 0.663 0.317 0.306
S 0.019 0.543 0.457
S 0.866 0.703 0.333
S 0.537 0.966 0.379
S 0.624 0.764 0.670
S 0.919 0.295 0.294
S 0.694 0.049 0.900
S 0.143 0.959 0.274
S 0.721 0.028 0.759
S 0.361 0.375 0.622
S 0.201 0.243 0.704
S 0.579 0.549 0.504
S 0.905 0.946 0.493
S 0.178 0.270 0.097
S 0.293 0.030 0.664
S 0.228 0.084 0.514
S 0.854 0.582 0.684
S 0.481 0.747 0.190
S 0.793 0.198 0.103
S 0.830 0.214 0.698
S 0.423 0.160 0.440
Ca has 6 or 7 S at 2.72–3.17 Å; Hf has 7 or 8 S at 2.47–2.80 Å; Se has 0 to 2 S at 2.18–2.28 Å; S–S contacts of 2.04–2.13 Å; Se–Se contacts of 2.31–2.37 Å.
Volume 25.66 Å³/atom. Energy +6.0 meV/atom.

S22, with 37 atoms in the cell that was calculated:
P1; a 8.128, b 8.725, c 14.860, α 73.1, β 84.6, γ 74.9
Ca 0.764 0.742 0.458
Ca 0.154 0.203 0.483
Hf 0.180 0.617 0.313
Hf 0.442 0.812 0.696
Hf 0.255 0.728 0.513
Se 0.975 0.320 0.996
Se 0.467 0.074 0.079
Se 0.777 0.997 0.255
Se 0.969 0.596 0.920
Se 0.754 0.284 0.920
Se 0.504 0.340 0.009
Se 0.543 0.855 0.859
Se 0.040 0.855 0.042
S 0.374 0.741 0.187
S 0.355 0.718 0.865
S 0.757 0.685 0.672
S 0.332 0.328 0.322
S 0.994 0.957 0.456
S 0.161 0.911 0.345
S 0.490 0.593 0.408
S 0.388 0.542 0.673
S 0.071 0.369 0.301
S 0.388 0.118 0.860
S 0.865 0.723 0.274
S 0.177 0.143 0.791
S 0.712 0.938 0.630
S 0.854 0.007 0.719
S 0.438 0.922 0.511
S 0.098 0.532 0.491
S 0.856 0.721 0.031
S 0.725 0.250 0.687
S 0.785 0.345 0.545
S 0.164 0.724 0.680
S 0.508 0.033 0.230
S 0.232 0.635 0.128
S 0.283 0.118 0.662
S 0.588 0.340 0.468
Ca has 7 S at 2.73–3.29 Å; Hf has 7 or 8 S at 2.48–2.94 Å; Se has 0 to 2 S at 2.15–2.32 Å; S–S contacts of 2.02–2.14 Å; Se–Se contacts of 2.33–2.34 Å.
Volume 26.30 Å³/atom. Energy +6.1 meV/atom.
By those neighbours, the Ca polyhedra share corners and edges with one another and form sheets; the Hf polyhedra share faces with one another and form isolated groups; the Se polyhedra share corners with one another and form isolated groups. All the bonds between cations and anions together form isolated groups and sheets.

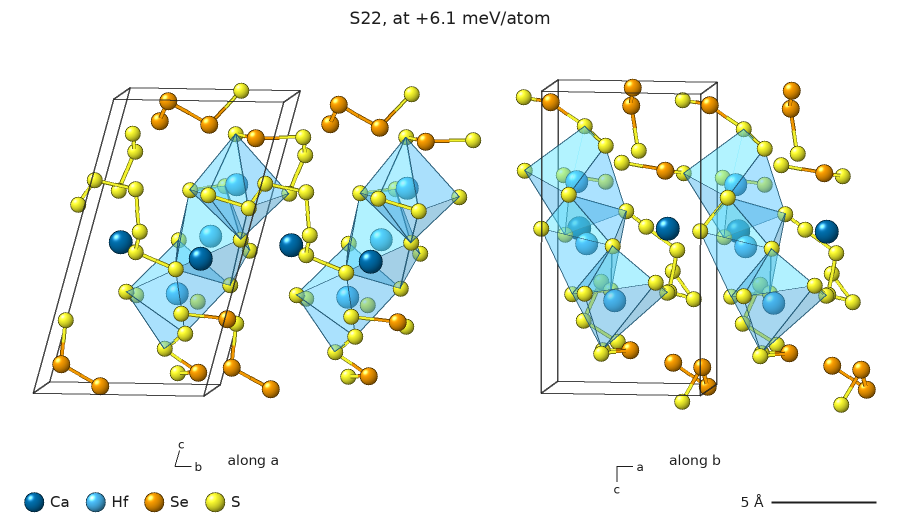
S22, at +6.1 meV/atom, seen along a (left) and along b (right), with its conventional cell outlined. Polyhedra are drawn round Hf, and the bonds of Ca are left out.

S23, with 37 atoms in the cell that was calculated:
P1; a 8.141, b 8.630, c 14.192, α 77.4, β 89.8, γ 74.4
Ca 0.260 0.799 0.458
Ca 0.862 0.320 0.472
Hf 0.836 0.051 0.295
Hf 0.601 0.521 0.693
Hf 0.770 0.769 0.502
Se 0.048 0.531 0.072
Se 0.485 0.625 0.031
Se 0.256 0.693 0.258
Se 0.171 0.194 0.972
Se 0.089 0.644 0.914
Se 0.464 0.764 0.154
Se 0.514 0.339 0.863
Se 0.812 0.195 0.093
S 0.669 0.021 0.154
S 0.716 0.458 0.863
S 0.282 0.672 0.674
S 0.691 0.346 0.295
S 0.026 0.585 0.445
S 0.849 0.727 0.330
S 0.533 0.998 0.387
S 0.651 0.814 0.668
S 0.956 0.304 0.287
S 0.656 0.066 0.864
S 0.153 0.956 0.270
S 0.864 0.096 0.793
S 0.322 0.458 0.625
S 0.187 0.303 0.712
S 0.587 0.574 0.504
S 0.922 0.984 0.481
S 0.026 0.019 0.036
S 0.285 0.784 0.920
S 0.244 0.126 0.528
S 0.876 0.624 0.674
S 0.318 0.091 0.674
S 0.250 0.289 0.090
S 0.753 0.238 0.659
S 0.432 0.202 0.447
Ca has 7 or 8 S at 2.74–3.27 Å; Hf has 7 S at 2.46–2.89 Å; Se has 0 to 2 S at 2.16–2.32 Å; S–S contacts of 2.01–2.13 Å; Se–Se contacts of 2.30–2.36 Å.
Volume 25.28 Å³/atom. Energy +6.1 meV/atom.

S24, with 37 atoms in the cell that was calculated:
P1; a 8.132, b 8.620, c 14.584, α 76.3, β 79.9, γ 73.9
Ca 0.746 0.727 0.481
Ca 0.142 0.199 0.488
Hf 0.184 0.597 0.313
Hf 0.377 0.831 0.712
Hf 0.228 0.733 0.516
Se 0.878 0.345 0.065
Se 0.697 0.035 0.010
Se 0.801 0.006 0.242
Se 0.810 0.577 0.133
Se 0.765 0.441 0.920
Se 0.544 0.301 0.950
Se 0.456 0.858 0.892
Se 0.239 0.055 0.968
S 0.328 0.749 0.167
S 0.317 0.684 0.875
S 0.702 0.702 0.689
S 0.334 0.299 0.318
S 0.973 0.958 0.462
S 0.165 0.899 0.350
S 0.478 0.583 0.403
S 0.329 0.562 0.676
S 0.071 0.348 0.307
S 0.209 0.276 0.855
S 0.867 0.731 0.292
S 0.047 0.247 0.772
S 0.655 0.955 0.646
S 0.782 0.044 0.732
S 0.416 0.917 0.523
S 0.080 0.529 0.497
S 0.014 0.699 0.059
S 0.654 0.284 0.691
S 0.746 0.352 0.547
S 0.105 0.750 0.687
S 0.591 0.022 0.162
S 0.240 0.577 0.127
S 0.223 0.138 0.671
S 0.568 0.335 0.466
Ca has 7 S at 2.74–3.26 Å (uncounted ones from 3.33); Hf has 7 or 8 S at 2.46–2.88 Å; Se has 0 to 2 S at 2.19–2.24 Å; S–S contacts of 2.04–2.13 Å; Se–Se contacts of 2.33–2.40 Å.
Volume 25.61 Å³/atom. Energy +6.1 meV/atom.

S25, with 37 atoms in the cell that was calculated:
P1; a 8.345, b 8.874, c 13.906, α 74.6, β 87.6, γ 71.5
Ca 0.228 0.770 0.458
Ca 0.833 0.296 0.482
Hf 0.816 0.052 0.296
Hf 0.583 0.492 0.698
Hf 0.751 0.750 0.501
Se 0.008 0.722 0.007
Se 0.525 0.663 0.057
Se 0.242 0.721 0.247
Se 0.996 0.502 0.952
Se 0.158 0.823 0.871
Se 0.373 0.897 0.931
Se 0.473 0.314 0.873
Se 0.013 0.129 0.017
S 0.681 0.023 0.146
S 0.603 0.491 0.875
S 0.258 0.613 0.668
S 0.650 0.336 0.305
S 0.012 0.560 0.450
S 0.856 0.724 0.326
S 0.524 0.987 0.377
S 0.614 0.783 0.669
S 0.907 0.310 0.288
S 0.681 0.067 0.902
S 0.132 0.975 0.267
S 0.717 0.042 0.761
S 0.348 0.401 0.620
S 0.191 0.270 0.705
S 0.571 0.569 0.501
S 0.893 0.962 0.490
S 0.153 0.268 0.063
S 0.288 0.053 0.667
S 0.216 0.102 0.517
S 0.845 0.595 0.682
S 0.483 0.758 0.188
S 0.774 0.216 0.101
S 0.824 0.227 0.698
S 0.403 0.182 0.437
Ca has 6 or 7 S at 2.72–3.23 Å (uncounted ones from 3.32); Hf has 7 or 8 S at 2.46–2.80 Å; Se has 0 to 2 S at 2.17–2.29 Å; S–S contacts of 2.04–2.13 Å; Se–Se contacts of 2.31–2.36 Å.
Volume 25.42 Å³/atom. Energy +6.5 meV/atom.

The lowest state's formation energy from the elements is -0.619 eV per atom. It lies at +108.4 meV/atom against the lowest mixture of the competing phases that were tried. At 0 K in this potential, Ca2Hf3Se8S24 is unstable against decomposition into CaS, HfS3, S and Se. In this potential, at 100, 200, 300 and 450 K Ca2Hf3Se8S24 is unstable, and would split into CaS, HfS3, S and Se; at 600 K it is unstable, and would split into CaS, HfS3, Se and S8 gas; at 750 and 900 K it is unstable, and would split into CaS, HfS3, S8 gas and Se8 gas.
